# Infrared spectrum and reflectivity: TiSi3PbSe9, polymorph F2

The nominal charges in TiSi3PbSe9 are Ti +4, Si +4, Pb +2 and Se -2.

The state of this polymorph that was run is F2-1.

## The lines

A vibration absorbs infrared light if it moves charge. Its dipole p is the sum over the atoms of the Born charge times the mass-weighted eigenvector over the root of the mass. The modes are from r²SCAN+rVV10 and the Born charges from r²SCAN, both in our DFT code. A line's strength, averaged over directions, is 974.88 |p|² in km/mol of cells, with p in e/√amu. For the strongest, at 377 cm⁻¹ (Au), that is 974.88 × 2.49969 = 2436.9 km/mol, or 609.2 for each of the cell's 4 formula units.

| cm⁻¹ | µm | Symmetry | Strength (km/mol per formula unit) | Share of all (%) | Share along x, y, z (%) | Kinetic energy and motion |
| --- | --- | --- | --- | --- | --- | --- |
| 24.6 | 406.0 | Au | 0.516 | 0.0 | 2 80 18 | Se 69%, Pb 20% |
| 31.9 | 313.2 | Au | 0.462 | 0.0 | 38 60 2 | Pb 61%, Se 36% |
| 32.2 | 310.7 | Au | 1.52 | 0.0 | 3 49 48 | Se 74% |
| 35.7 | 279.8 | Au | 7.16 | 0.1 | 25 7 69 | Pb 49%, Se 47% |
| 37.7 | 265.1 | Au | 0.701 | 0.0 | 84 13 3 | Pb 68%, Se 29% |
| 40.3 | 248.1 | Au | 29.5 | 0.6 | 44 19 37 | Pb 60%, Se 34% |
| 50.5 | 198.0 | Au | 2.96 | 0.1 | 2 81 17 | Se 83% |
| 54.9 | 182.3 | Au | 10.9 | 0.2 | 5 81 13 | Se 68%, Pb 26% |
| 57.4 | 174.1 | Au | 7.83 | 0.2 | 0 7 93 | Se 73%, Pb 20% |
| 57.8 | 173.1 | Au | 27.0 | 0.5 | 0 96 4 | Se 59%, Pb 32% |
| 60.7 | 164.7 | Au | 2.09 | 0.0 | 8 17 75 | Se 87% |
| 60.9 | 164.2 | Au | 2.49 | 0.0 | 2 49 49 | Se 77% |
| 63.2 | 158.2 | Au | 1.46 | 0.0 | 4 92 3 | Se 84% |
| 64.8 | 154.4 | Au | 1.21 | 0.0 | 25 1 73 | Se 84% |
| 69.1 | 144.6 | Au | 0.657 | 0.0 | 4 14 82 | Se 71% |
| 72.8 | 137.3 | Au | 0.916 | 0.0 | 28 3 69 | Se 86% |
| 76.9 | 130.1 | Au | 0.345 | 0.0 | 66 24 10 | Se 75%, Pb 15% |
| 79.6 | 125.6 | Au | 4.44 | 0.1 | 75 20 4 | Se 87% |
| 82.0 | 121.9 | Au | 2.02 | 0.0 | 39 8 53 | Se 80% |
| 86.6 | 115.5 | Au | 2.00 | 0.0 | 8 22 69 | Se 90% |
| 87.1 | 114.8 | Au | 5.12 | 0.1 | 20 10 70 | Se 85% |
| 94.4 | 105.9 | Au | 14.3 | 0.3 | 11 83 6 | Se 85% |
| 96.8 | 103.4 | Au | 1.15 | 0.0 | 52 16 33 | Se 89% |
| 99.1 | 100.9 | Au | 0.525 | 0.0 | 34 58 8 | Se 87% |
| 100.9 | 99.1 | Au | 2.37 | 0.0 | 1 99 0 | Se 84% |
| 105.8 | 94.5 | Au | 2.90 | 0.1 | 2 91 7 | Se 85% |
| 108.4 | 92.2 | Au | 0.409 | 0.0 | 98 0 2 | Se 79% |
| 109.9 | 91.0 | Au | 13.7 | 0.3 | 79 21 0 | Se 88% |
| 112.5 | 88.9 | Au | 23.4 | 0.5 | 92 2 7 | Se 85% |
| 115.9 | 86.3 | Au | 4.99 | 0.1 | 38 48 14 | Se 85% |
| 119.0 | 84.0 | Au | 22.8 | 0.4 | 43 57 0 | Se 83% |
| 120.2 | 83.2 | Au | 18.9 | 0.4 | 81 11 8 | Se 84% |
| 122.6 | 81.6 | Au | 1.24 | 0.0 | 6 77 17 | Se 90% |
| 129.1 | 77.4 | Au | 13.5 | 0.3 | 87 2 11 | Se 88% |
| 131.3 | 76.2 | Au | 40.3 | 0.8 | 93 3 4 | Se 88% |
| 133.6 | 74.8 | Au | 1.78 | 0.0 | 25 5 70 | Se 87% |
| 135.1 | 74.0 | Au | 2.35 | 0.0 | 42 3 56 | Se 88% |
| 139.0 | 72.0 | Au | 18.7 | 0.4 | 2 15 84 | Se 86% |
| 142.3 | 70.3 | Au | 3.80 | 0.1 | 18 69 13 | Se 85% |
| 144.6 | 69.1 | Au | 21.6 | 0.4 | 21 68 11 | Se 85% |
| 145.5 | 68.7 | Au | 28.3 | 0.6 | 91 2 7 | Se 89% |
| 150.2 | 66.6 | Au | 29.4 | 0.6 | 75 4 22 | Se 93% |
| 155.5 | 64.3 | Au | 2.91 | 0.1 | 98 2 0 | Se 93% |
| 158.9 | 62.9 | Au | 114 | 2.2 | 64 0 35 | Se 87% |
| 160.9 | 62.2 | Au | 39.5 | 0.8 | 78 4 18 | Se 87% |
| 166.1 | 60.2 | Au | 10.7 | 0.2 | 53 3 44 | Se 86% |
| 167.8 | 59.6 | Au | 22.0 | 0.4 | 98 0 2 | Se 87% |
| 173.0 | 57.8 | Au | 114 | 2.2 | 97 3 0 | Se 86% |
| 175.8 | 56.9 | Au | 339 | 6.7 | 100 0 0 | Se 74%, Ti 23% |
| 177.8 | 56.2 | Au | 4.41 | 0.1 | 99 1 0 | Se 87% |
| 191.9 | 52.1 | Au | 2.47 | 0.0 | 60 18 22 | Se 91% |
| 199.2 | 50.2 | Au | 308 | 6.1 | 96 0 4 | Se 71%, Ti 28% |
| 202.9 | 49.3 | Au | 14.4 | 0.3 | 98 1 1 | Se 93% |
| 205.6 | 48.6 | Au | 23.0 | 0.5 | 85 1 14 | Se 76%, Ti 23% |
| 216.6 | 46.2 | Au | 1.40 | 0.0 | 98 0 2 | Se 94% |
| 221.1 | 45.2 | Au | 45.9 | 0.9 | 84 10 5 | Se 92% |
| 224.2 | 44.6 | Au | 24.2 | 0.5 | 54 4 43 | Se 77%, Ti 22% |
| 225.7 | 44.3 | Au | 110 | 2.2 | 86 8 7 | Se 91% |
| 231.6 | 43.2 | Au | 4.80 | 0.1 | 6 10 85 | Ti 56%, Se 43% |
| 238.2 | 42.0 | Au | 0.147 | 0.0 | 77 16 7 | Se 99% |
| 249.5 | 40.1 | Au | 522 | 10.3 | 11 30 59 | Ti 70%, Se 28% |
| 308.3 | 32.4 | Au | 3.80 | 0.1 | 15 83 2 | Ti 81%, Se 18% |
| 317.4 | 31.5 | Au | 265 | 5.2 | 30 15 55 | Ti 70%, Se 27% |
| 345.8 | 28.9 | Au | 7.23 | 0.1 | 92 4 4 | Si 75%, Se 25%; stretches Si–Se |
| 350.6 | 28.5 | Au | 529 | 10.4 | 96 4 0 | Si 76%, Se 24%; stretches Si–Se |
| 361.6 | 27.7 | Au | 15.7 | 0.3 | 94 6 0 | Si 82%, Se 18%; stretches Si–Se |
| 376.9 | 26.5 | Au | 609 | 12.0 | 6 0 94 | Si 77%, Se 21%; stretches Si–Se |
| 385.4 | 25.9 | Au | 20.1 | 0.4 | 0 1 99 | Si 80%, Se 20%; stretches Si–Se |
| 396.7 | 25.2 | Au | 120 | 2.4 | 54 29 17 | Si 80%, Se 18%; stretches Si–Se |
| 398.2 | 25.1 | Au | 62.2 | 1.2 | 19 80 1 | Si 79%, Se 18%; stretches Si–Se |
| 403.6 | 24.8 | Au | 49.4 | 1.0 | 80 12 8 | Si 83%, Se 17%; stretches Si–Se |
| 404.9 | 24.7 | Au | 10.9 | 0.2 | 5 2 94 | Si 83%, Se 16%; stretches Si–Se |
| 408.1 | 24.5 | Au | 349 | 6.9 | 52 0 47 | Si 82%, Se 17%; stretches Si–Se |
| 417.8 | 23.9 | Au | 39.5 | 0.8 | 0 27 73 | Si 81%, Se 17%; stretches Si–Se |
| 425.3 | 23.5 | Au | 476 | 9.4 | 48 46 6 | Si 84%, Se 16%; stretches Si–Se |
| 433.5 | 23.1 | Au | 6.42 | 0.1 | 6 12 82 | Si 84%; stretches Si–Se |
| 434.0 | 23.0 | Au | 25.2 | 0.5 | 37 1 62 | Si 85%, Se 15%; stretches Si–Se |
| 473.0 | 21.1 | Au | 249 | 4.9 | 3 81 16 | Si 83%, Se 17%; stretches Si–Se |
| 475.2 | 21.0 | Au | 2.87 | 0.1 | 0 66 34 | Si 87%; stretches Si–Se |
| 481.6 | 20.8 | Au | 153 | 3.0 | 7 4 89 | Si 82%, Se 18%; stretches Si–Se |
| 484.2 | 20.7 | Au | 3.93 | 0.1 | 0 46 53 | Si 85%, Se 15%; stretches Si–Se |

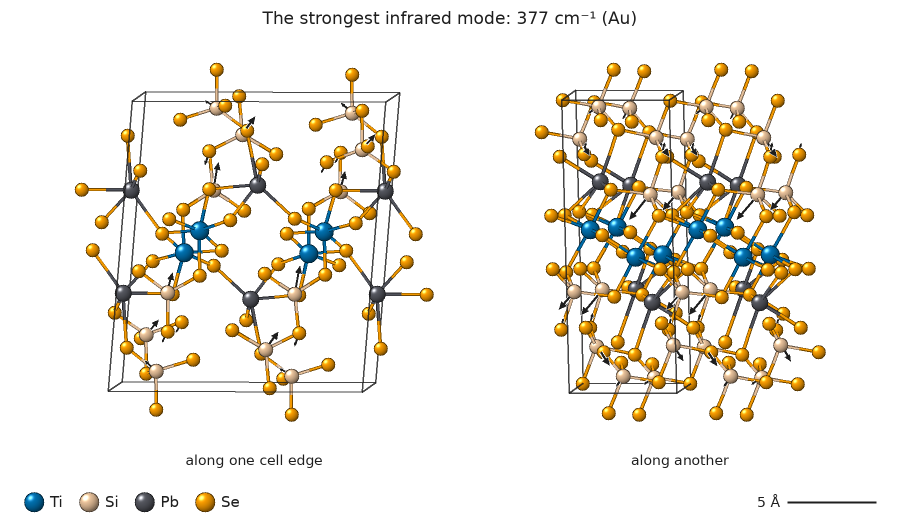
The strongest infrared mode of polymorph F2 of TiSi3PbSe9, at 377 cm⁻¹ (Au). Its kinetic energy and motion: Si 77%, Se 21%; stretches Si–Se. The arrows give the atoms' displacements, much enlarged and seen along two edges of the cell. Those under 15% of the largest are left out.

## The spectrum

A line's oscillator tensor is S(αβ) = 4π(e²/4πε₀) p(α) p(β)/V, with e²/4πε₀ = 14.400 eV Å and V = 1484.81 Å³, times 521.47² to put it in cm⁻². With ε∞, from the permittivity's run, in the last row:

| cm⁻¹ | S xx | yy | zz | yz | xz | xy |
| --- | --- | --- | --- | --- | --- | --- |
| 24.6 | 1 | 56 | 13 | 27 | 4 | 9 |
| 31.9 | 24 | 38 | 1 | 7 | 6 | 30 |
| 32.2 | 7 | 101 | 99 | 100 | -26 | -26 |
| 35.7 | 241 | 64 | 669 | -206 | -402 | 124 |
| 37.7 | 80 | 13 | 2 | -6 | -14 | 32 |
| 40.3 | 1770 | 748 | 1495 | -1057 | -1627 | 1150 |
| 50.5 | 9 | 326 | 67 | -148 | 24 | -53 |
| 54.9 | 80 | 1202 | 197 | -486 | 126 | -311 |
| 57.4 | 2 | 71 | 992 | -266 | 46 | -12 |
| 57.8 | 2 | 3537 | 132 | 684 | 17 | 88 |
| 60.7 | 23 | 47 | 213 | -100 | 70 | -33 |
| 60.9 | 8 | 165 | 166 | 165 | 37 | 37 |
| 63.2 | 9 | 183 | 6 | -34 | 7 | -40 |
| 64.8 | 42 | 2 | 121 | 15 | 71 | 9 |
| 69.1 | 4 | 13 | 73 | -31 | -16 | 7 |
| 72.8 | 34 | 4 | 86 | 19 | 54 | 12 |
| 76.9 | 31 | 11 | 5 | 7 | 12 | 19 |
| 79.6 | 454 | 123 | 27 | -57 | 110 | -236 |
| 82.0 | 106 | 23 | 145 | -58 | 124 | -49 |
| 86.6 | 23 | 61 | 188 | 107 | 66 | 37 |
| 87.1 | 139 | 72 | 485 | 187 | 259 | 100 |
| 94.4 | 219 | 1605 | 116 | -431 | -159 | 593 |
| 96.8 | 81 | 24 | 51 | -35 | 65 | -45 |
| 99.1 | 24 | 41 | 6 | 15 | 12 | 32 |
| 100.9 | 4 | 319 | 0 | -7 | -1 | 36 |
| 105.8 | 9 | 359 | 27 | 98 | 15 | 56 |
| 108.4 | 55 | 0 | 1 | 0 | 7 | -1 |
| 109.9 | 1475 | 389 | 0 | -9 | -18 | 757 |
| 112.5 | 2912 | 50 | 218 | -105 | -796 | 383 |
| 115.9 | 258 | 327 | 93 | 175 | -155 | -291 |
| 119.0 | 1320 | 1776 | 1 | 41 | 36 | 1531 |
| 120.2 | 2081 | 279 | 214 | 244 | 667 | 762 |
| 122.6 | 11 | 129 | 29 | 61 | 17 | 37 |
| 129.1 | 1589 | 33 | 209 | -83 | -576 | 229 |
| 131.3 | 5085 | 173 | 218 | -194 | -1052 | 937 |
| 133.6 | 61 | 12 | 169 | 45 | -102 | -27 |
| 135.1 | 133 | 8 | 178 | 39 | -154 | -33 |
| 139.0 | 41 | 375 | 2131 | 894 | -297 | -125 |
| 142.3 | 91 | 357 | 69 | -157 | -79 | 180 |
| 144.6 | 622 | 1994 | 322 | 802 | 448 | 1114 |
| 145.5 | 3495 | 94 | 253 | 154 | -941 | -573 |
| 150.2 | 2982 | 146 | 874 | 357 | -1614 | -659 |
| 155.5 | 386 | 9 | 1 | -2 | 16 | -60 |
| 158.9 | 9956 | 8 | 5473 | 210 | 7382 | 283 |
| 160.9 | 4213 | 205 | 958 | 443 | 2009 | 930 |
| 166.1 | 769 | 47 | 637 | 174 | 700 | 191 |
| 167.8 | 2927 | 4 | 65 | -16 | 437 | -106 |
| 173.0 | 15036 | 412 | 0 | 5 | 28 | 2489 |
| 175.8 | 45982 | 142 | 8 | 34 | 608 | 2558 |
| 177.8 | 595 | 4 | 0 | -1 | -8 | 48 |
| 191.9 | 201 | 62 | 74 | 68 | 122 | 112 |
| 199.2 | 40086 | 73 | 1727 | 356 | -8319 | -1716 |
| 202.9 | 1921 | 24 | 12 | -17 | -151 | 213 |
| 205.6 | 2663 | 24 | 441 | 103 | -1084 | -254 |
| 216.6 | 188 | 0 | 3 | 0 | 24 | 1 |
| 221.1 | 5262 | 646 | 328 | -461 | -1314 | 1844 |
| 224.2 | 1765 | 117 | 1407 | -406 | -1576 | 455 |
| 225.7 | 12768 | 1133 | 1007 | 1068 | 3585 | 3803 |
| 231.6 | 37 | 64 | 552 | 187 | 143 | 49 |
| 238.2 | 15 | 3 | 1 | 2 | -5 | -7 |
| 249.5 | 7567 | 21345 | 42115 | 29983 | 17852 | 12709 |
| 308.3 | 80 | 426 | 10 | -65 | -28 | 185 |
| 317.4 | 10862 | 5464 | 19726 | -10382 | 14638 | -7704 |
| 345.8 | 902 | 41 | 39 | 40 | -187 | -193 |
| 350.6 | 69202 | 2757 | 4 | 100 | -500 | -13813 |
| 361.6 | 2005 | 120 | 8 | 30 | -123 | -491 |
| 376.9 | 5091 | 249 | 77500 | 4392 | -19862 | -1126 |
| 385.4 | 0 | 34 | 2701 | -302 | 2 | 0 |
| 396.7 | 8748 | 4788 | 2784 | -3651 | 4935 | -6472 |
| 398.2 | 1608 | 6779 | 75 | -715 | 348 | -3301 |
| 403.6 | 5340 | 812 | 565 | -677 | 1737 | -2082 |
| 404.9 | 67 | 25 | 1393 | -188 | -306 | 41 |
| 408.1 | 24803 | 210 | 22382 | -2166 | 23561 | -2280 |
| 417.8 | 2 | 1460 | 3907 | -2389 | 90 | -55 |
| 425.3 | 30965 | 29751 | 4054 | -10983 | -11205 | 30352 |
| 433.5 | 56 | 103 | 715 | -271 | -200 | 76 |
| 434.0 | 1281 | 33 | 2106 | 263 | 1643 | 205 |
| 473.0 | 1154 | 27311 | 5328 | -12063 | -2480 | 5614 |
| 475.2 | 1 | 257 | 132 | -184 | -14 | 19 |
| 481.6 | 1434 | 836 | 18549 | -3938 | 5158 | -1095 |
| 484.2 | 2 | 247 | 285 | -265 | -27 | 25 |
| ε∞ | 9.348 | 6.733 | 7.242 | 0.108 | 0.216 | 0.262 |

Each line is a damped oscillator, which adds S/(ω₀² − ω² − iγω) to ε∞. A harmonic calculation gives no γ, so for drawing and tabulating the curves it is set to 3 cm⁻¹ plus 2% of ω₀, which is a setting and not a result. The peaks' heights rest on that, and their areas don't. With the complex index N = √ε, the reflectivity at normal incidence is |(N − 1)/(N + 1)|² and the absorption coefficient is 4πω Im N, with ω in cm⁻¹. Where a line is strong enough for its longitudinal frequency to lie well above it compared with the damping, the real part of the permittivity along its polarisation is negative over much of the range between the two, so light of that polarisation is strongly reflected there (a reststrahlen band), with a peak reflectivity that depends on the assumed damping. The permittivity has off-diagonal entries, which mix the polarisations, so these curves from its diagonal are approximate.

| cm⁻¹ | ε xx (real, imaginary) | ε yy (real, imaginary) | ε zz (real, imaginary) | Reflectivity along x, y, z (%) | Mean absorption (cm⁻¹) |
| --- | --- | --- | --- | --- | --- |
| 8 | 17.88, 0.04 | 10.82, 0.04 | 12.06, 0.05 | 38.1 28.5 30.6 | 0.603 |
| 16 | 18.14, 0.10 | 11.11, 0.11 | 12.38, 0.12 | 38.4 29.0 31.1 | 3.14 |
| 24 | 18.77, 0.27 | 11.73, 0.81 | 13.19, 0.45 | 39.1 30.1 32.3 | 21.3 |
| 32 | 20.52, 1.32 | 12.25, 1.73 | 15.36, 2.43 | 40.8 31.2 35.6 | 94.0 |
| 40 | 17.80, 11.94 | 12.09, 5.35 | 10.70, 10.55 | 43.4 33.3 38.2 | 598 |
| 48 | 14.45, 0.86 | 13.27, 2.10 | 9.12, 1.17 | 34.1 32.8 25.5 | 120 |
| 56 | 15.94, 0.63 | 13.43, 13.43 | 11.29, 4.38 | 36.0 42.6 31.4 | 560 |
| 64 | 16.83, 0.48 | 2.28, 2.72 | 7.48, 1.51 | 37.0 14.3 22.2 | 303 |
| 72 | 17.71, 0.49 | 5.83, 0.63 | 8.71, 0.67 | 38.0 17.3 24.5 | 91.2 |
| 80 | 17.90, 1.72 | 7.21, 0.76 | 9.63, 0.65 | 38.3 21.1 26.3 | 151 |
| 88 | 18.32, 0.89 | 8.29, 0.95 | 8.73, 1.57 | 38.6 23.7 24.9 | 197 |
| 96 | 19.43, 1.14 | 6.42, 2.90 | 9.18, 0.52 | 39.8 21.6 25.4 | 311 |
| 104 | 21.78, 1.51 | 7.37, 1.27 | 9.76, 0.26 | 41.9 21.8 26.5 | 190 |
| 112 | 21.11, 7.63 | 7.72, 1.35 | 10.23, 0.61 | 43.1 22.6 27.5 | 542 |
| 120 | 18.88, 6.93 | 6.11, 3.36 | 10.37, 0.68 | 41.0 21.8 27.8 | 778 |
| 128 | 22.29, 6.34 | 6.67, 0.70 | 11.11, 0.86 | 43.4 19.7 29.1 | 498 |
| 136 | 17.72, 3.97 | 7.65, 0.82 | 11.59, 2.09 | 38.7 22.2 30.3 | 526 |
| 144 | 23.55, 6.66 | 7.08, 2.93 | 10.02, 1.91 | 44.4 22.9 27.6 | 917 |
| 152 | 23.22, 7.20 | 6.10, 0.63 | 10.79, 2.10 | 44.4 18.1 29.0 | 755 |
| 160 | 22.33, 16.95 | 6.82, 0.43 | 7.69, 6.22 | 48.6 20.0 29.5 | 1890 |
| 168 | 29.51, 15.85 | 7.13, 0.32 | 7.13, 1.41 | 50.9 20.8 21.3 | 1220 |
| 176 | 2.28, 49.27 | 7.04, 0.44 | 8.47, 0.46 | 66.4 20.5 23.9 | 3694 |
| 184 | -1.30, 8.72 | 7.35, 0.16 | 9.33, 0.35 | 43.4 21.3 25.7 | 1799 |
| 192 | 12.64, 8.28 | 7.63, 0.18 | 10.11, 0.56 | 36.8 22.0 27.2 | 991 |
| 200 | -0.07, 30.19 | 7.87, 0.21 | 9.94, 1.55 | 60.1 22.5 27.2 | 3495 |
| 208 | -3.73, 6.96 | 8.18, 0.22 | 10.14, 0.74 | 51.0 23.2 27.3 | 2237 |
| 216 | 4.29, 4.42 | 8.70, 0.43 | 11.28, 0.77 | 22.1 24.4 29.4 | 1043 |
| 224 | 4.21, 10.50 | 8.78, 1.17 | 11.89, 2.14 | 37.7 24.8 30.8 | 2243 |
| 232 | 0.39, 3.35 | 9.02, 0.83 | 12.48, 1.79 | 22.9 25.2 31.5 | 1566 |
| 240 | 4.21, 1.73 | 10.77, 1.73 | 15.83, 3.44 | 14.0 28.8 36.5 | 1112 |
| 248 | 5.90, 4.05 | 10.51, 9.53 | 15.34, 18.84 | 23.0 36.7 47.9 | 4429 |
| 256 | 4.24, 1.53 | 2.43, 2.95 | -0.55, 5.86 | 13.7 15.4 35.6 | 3211 |
| 264 | 5.92, 0.68 | 4.56, 0.80 | 3.69, 1.62 | 17.6 13.5 12.3 | 817 |
| 272 | 7.05, 0.49 | 5.55, 0.38 | 5.71, 0.80 | 20.6 16.4 17.1 | 388 |
| 280 | 7.95, 0.44 | 6.12, 0.25 | 6.92, 0.55 | 22.7 18.0 20.3 | 272 |
| 288 | 8.78, 0.45 | 6.52, 0.20 | 7.85, 0.49 | 24.6 19.1 22.5 | 245 |
| 296 | 9.66, 0.53 | 6.89, 0.22 | 8.75, 0.58 | 26.4 20.1 24.5 | 280 |
| 304 | 10.73, 0.82 | 7.31, 0.38 | 9.89, 0.98 | 28.4 21.2 26.9 | 447 |
| 312 | 12.16, 2.09 | 7.67, 0.98 | 11.55, 3.11 | 31.2 22.3 30.8 | 1214 |
| 320 | 9.76, 3.49 | 6.17, 1.52 | 5.87, 5.35 | 28.3 19.0 26.0 | 2510 |
| 328 | 11.33, 1.72 | 6.47, 0.43 | 6.74, 1.42 | 29.7 19.0 20.3 | 837 |
| 336 | 14.08, 2.55 | 6.94, 0.29 | 8.21, 0.83 | 34.0 20.2 23.4 | 756 |
| 344 | 18.12, 7.83 | 7.34, 0.46 | 9.41, 0.82 | 40.9 21.3 25.9 | 1610 |
| 352 | 3.79, 18.77 | 6.99, 0.89 | 10.76, 1.10 | 49.7 20.6 28.5 | 4580 |
| 360 | 1.34, 5.26 | 7.10, 0.37 | 12.76, 1.99 | 27.2 20.7 32.0 | 2680 |
| 368 | 4.58, 2.41 | 7.47, 0.30 | 16.18, 5.40 | 16.6 21.6 37.8 | 1946 |
| 376 | 6.45, 2.56 | 7.87, 0.40 | 11.24, 19.48 | 21.1 22.5 48.2 | 4627 |
| 384 | 7.44, 1.83 | 8.38, 0.61 | -0.80, 8.00 | 22.4 23.8 40.8 | 4087 |
| 392 | 9.51, 2.83 | 9.10, 1.63 | 2.76, 3.49 | 27.3 25.7 17.9 | 2696 |
| 400 | 9.18, 5.04 | 7.25, 2.73 | 5.14, 3.57 | 29.3 23.0 20.6 | 3433 |
| 408 | 6.61, 7.53 | 7.58, 1.49 | 3.92, 6.31 | 31.3 22.4 27.8 | 4953 |
| 416 | 5.73, 4.15 | 8.90, 2.31 | 2.47, 3.22 | 22.9 25.8 16.7 | 3649 |
| 424 | 5.73, 7.01 | 7.57, 6.16 | 3.14, 2.23 | 29.8 29.3 13.0 | 5209 |
| 432 | 2.13, 3.42 | 3.59, 2.84 | 3.54, 1.53 | 17.8 15.9 11.6 | 3755 |
| 440 | 3.49, 1.30 | 4.81, 1.06 | 3.99, 0.85 | 10.9 14.6 11.7 | 1466 |
| 448 | 4.60, 0.67 | 5.78, 0.71 | 4.76, 0.56 | 13.6 17.2 14.0 | 807 |
| 456 | 5.34, 0.45 | 6.62, 0.81 | 5.45, 0.55 | 15.8 19.6 16.2 | 712 |
| 464 | 5.88, 0.38 | 7.59, 1.71 | 6.17, 0.85 | 17.4 22.6 18.4 | 1082 |
| 472 | 6.22, 0.48 | 6.32, 4.73 | 6.57, 1.99 | 18.4 25.0 20.6 | 2703 |
| 480 | 6.33, 0.48 | 3.41, 2.31 | 5.49, 3.44 | 18.7 13.7 20.9 | 2800 |
| 488 | 6.43, 0.29 | 4.05, 0.85 | 3.51, 1.77 | 18.9 11.9 12.2 | 1484 |
| 496 | 6.68, 0.17 | 4.64, 0.41 | 4.15, 0.65 | 19.5 13.5 12.0 | 595 |
| 504 | 6.88, 0.13 | 5.01, 0.24 | 4.66, 0.34 | 20.1 14.6 13.5 | 330 |
| 512 | 7.06, 0.10 | 5.25, 0.16 | 5.00, 0.22 | 20.5 15.4 14.6 | 221 |
| 520 | 7.20, 0.09 | 5.43, 0.12 | 5.23, 0.16 | 20.9 16.0 15.4 | 164 |
| 528 | 7.33, 0.07 | 5.57, 0.09 | 5.42, 0.12 | 21.2 16.4 15.9 | 130 |
| 536 | 7.44, 0.07 | 5.68, 0.07 | 5.56, 0.10 | 21.5 16.7 16.4 | 107 |
| 544 | 7.54, 0.06 | 5.77, 0.06 | 5.69, 0.08 | 21.7 17.0 16.7 | 90.7 |
| 552 | 7.63, 0.05 | 5.84, 0.05 | 5.79, 0.07 | 21.9 17.2 17.0 | 78.5 |
| 560 | 7.71, 0.05 | 5.91, 0.04 | 5.88, 0.06 | 22.1 17.4 17.3 | 69.0 |
| 568 | 7.78, 0.04 | 5.96, 0.04 | 5.96, 0.05 | 22.3 17.5 17.5 | 61.5 |

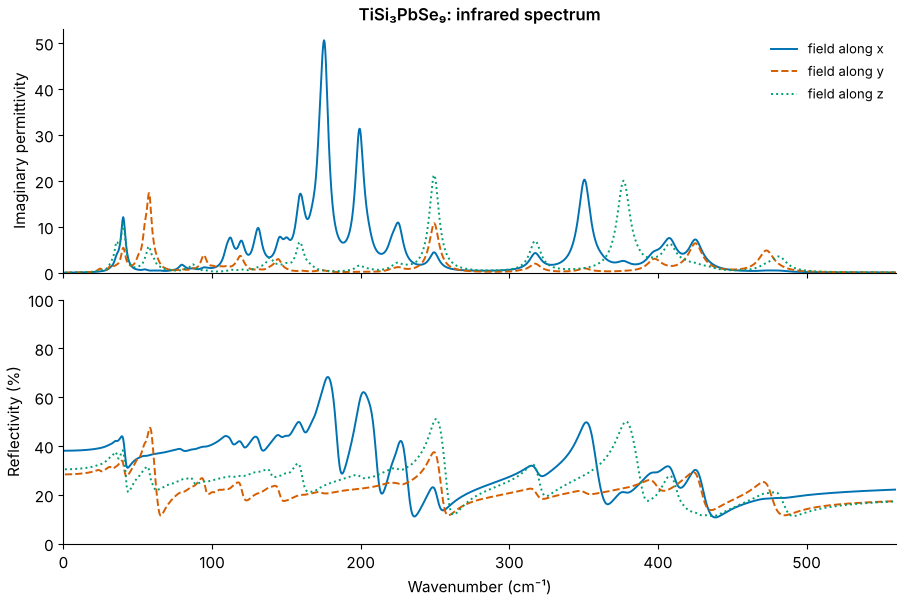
The imaginary permittivity (top) and the reflectivity at normal incidence (bottom) of polymorph F2 of TiSi3PbSe9, for light polarised along each Cartesian axis. Each line has an assumed width of 3 cm⁻¹ plus 2% of its frequency.

Without damping, the widest bands of negative permittivity are 176–185 cm⁻¹ along x; 250–255 cm⁻¹ along y; 250–259 cm⁻¹ along z.

## Error bars

The whole strength is 5077 ± 13 km/mol per formula unit. Worked out again, it changes by 12.6 with the Born charges raised by the program's estimate of their error.

The error bars are numerical, and rounded up. They leave out the functional's own error, which is usually the larger, and all effects of temperature.

## Limits

Widths are assumed. Overtones, combinations, free carriers and the shifts that a powder's grains cause are left out.
